# The search for the structures of Fe3Si4Se12F

The nominal charges in Fe3Si4Se12F are Fe +3, Si +4, Se -2 and F -1. A search relaxed 42453 starts, in cells of up to 60 atoms, and found 4461 distinct states, numbered from the lowest. These energies come from a learned interatomic potential, not from DFT, and are for static structures at zero pressure. They are in meV per atom above the lowest state. A structure is given by its space group, its conventional cell in Å and degrees, and one atom of each site, with its Wyckoff position and fractional coordinates. Wave vectors and meshes refer to the primitive cell that was calculated, which isn't always the one printed. An atom's neighbours are those within 1.2 times the distance of its nearest, with each distance scaled by the two atoms' covalent radii, and any within the sum of those radii.

## The course of the search

Of the states, 5 lie within 5 meV/atom of the lowest, 17 within 10, 361 within 25, 1348 within 50 and 2993 within 100. After the first search, 3 more lineages each began from starts of their own, and then all were merged. Before the merger the first search ended at +11.3 meV/atom, and the others at +29.2, +23.0 and +18.1. No start reached the lowest state directly: it came from changing or reordering another, so a lower state may well exist. Within 50 meV/atom of it, starts reached 1340 states, 945 of them only once and 87 twice. By the Chao1 estimate about 5069 more in that range were missed.

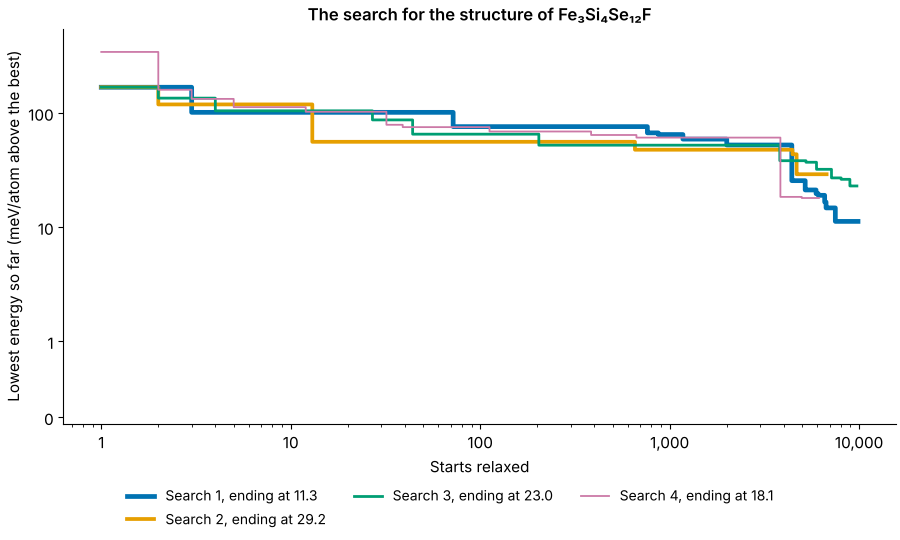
The lowest energy against the number of starts in 4 independent searches, which ended at 11.3, 29.2, 23.0 and 18.1 meV/atom above the lowest state. They were then merged, and 9,900 more starts, not shown, lowered it by 11.3 meV/atom. The energy axis is linear up to 1 meV/atom and logarithmic above.

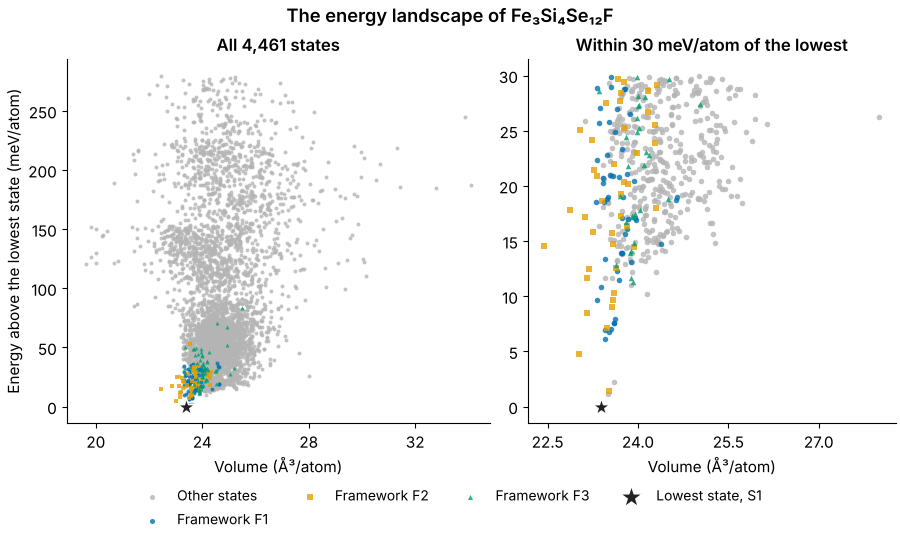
The energy and volume of the 4,461 states that the search relaxed fully, of which 527 lie within 30 meV/atom of the lowest. The lowest, S1, has space group P1 and 23.38 Å³/atom. Only the lower starts were followed to the end, so high states are under-counted. A framework's colour marks any state that loosely matches its geometry, in a cell of any size.

## The low-lying structures

S1, with 20 atoms in the cell that was calculated:
P1; a 3.501, b 6.030, c 22.170, α 92.2, β 90.1, γ 90.1
Fe 0.149 0.044 0.380
Fe 0.152 0.135 0.637
Fe 0.651 0.044 0.486
Si 0.139 0.437 0.042
Si 0.647 0.970 0.242
Si 0.138 0.181 0.927
Si 0.652 0.607 0.708
Se 0.136 0.065 0.023
Se 0.649 0.776 0.406
Se 0.152 0.498 0.767
Se 0.146 0.729 0.246
Se 0.652 0.433 0.616
Se 0.648 0.237 0.316
Se 0.637 0.056 0.869
Se 0.151 0.890 0.549
Se 0.640 0.565 0.099
Se 0.151 0.309 0.464
Se 0.652 0.982 0.705
Se 0.141 0.553 0.945
F 0.646 0.089 0.179
Fe has 5 Se at 2.36–2.57 Å; Si has 4 Se/F at 1.58–2.29 Å.
Volume 23.38 Å³/atom. Energy 0.0 meV/atom.
By those neighbours, the Fe polyhedra share corners and edges with one another and form chains; the Si polyhedra share corners and edges with one another and form chains. All the bonds between cations and anions together form chains and sheets.

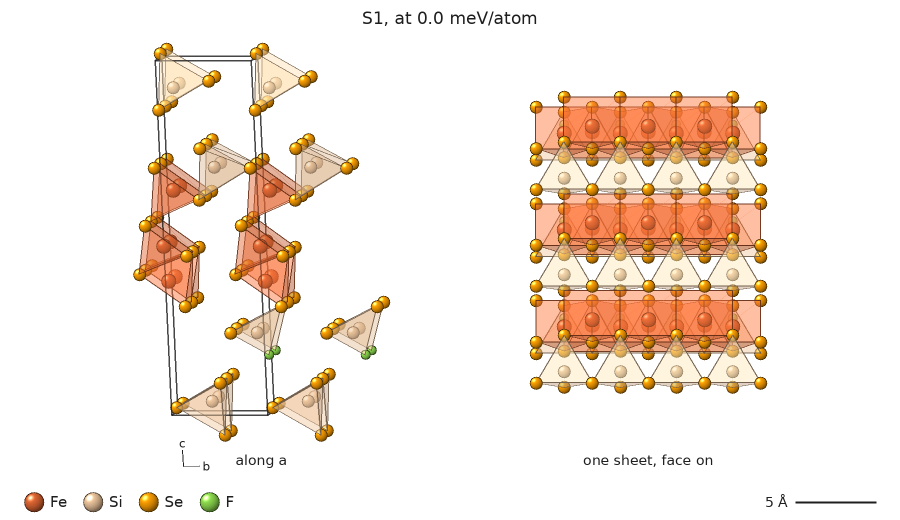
S1, at 0.0 meV/atom, seen along a (left) and as one sheet, face on (right), with its conventional cell outlined. Polyhedra are drawn round Fe and Si.

S2, with 40 atoms in the cell that was calculated:
P1; a 3.497, b 12.037, c 22.908, α 102.8, β 90.1, γ 90.0
Fe 0.876 0.830 0.614
Fe 0.874 0.747 0.363
Fe 0.375 0.776 0.512
Fe 0.877 0.330 0.619
Fe 0.874 0.248 0.364
Fe 0.376 0.278 0.514
Si 0.879 0.199 0.962
Si 0.378 0.362 0.757
Si 0.878 0.628 0.073
Si 0.374 0.949 0.291
Si 0.878 0.699 0.959
Si 0.377 0.882 0.760
Si 0.879 0.129 0.076
Si 0.374 0.448 0.292
Se 0.879 0.022 0.981
Se 0.376 0.184 0.594
Se 0.874 0.866 0.233
Se 0.878 0.240 0.754
Se 0.375 0.906 0.383
Se 0.376 0.955 0.678
Se 0.379 0.595 0.131
Se 0.875 0.170 0.451
Se 0.378 0.232 0.904
Se 0.875 0.920 0.531
Se 0.374 0.138 0.296
Se 0.878 0.805 0.054
Se 0.877 0.946 0.821
Se 0.878 0.522 0.978
Se 0.376 0.685 0.593
Se 0.874 0.365 0.233
Se 0.375 0.407 0.384
Se 0.377 0.458 0.683
Se 0.379 0.096 0.134
Se 0.875 0.667 0.450
Se 0.378 0.734 0.901
Se 0.876 0.422 0.535
Se 0.374 0.637 0.294
Se 0.879 0.306 0.057
F 0.377 0.748 0.742
F 0.379 0.453 0.818
Fe has 5 Se at 2.36–2.56 Å; Si has 4 Se/F at 1.58–2.29 Å.
Volume 23.51 Å³/atom. Energy +1.1 meV/atom.
By those neighbours, the Fe polyhedra share corners and edges with one another and form chains; the Si polyhedra share corners and edges with one another and form chains. All the bonds between cations and anions together form chains and sheets.

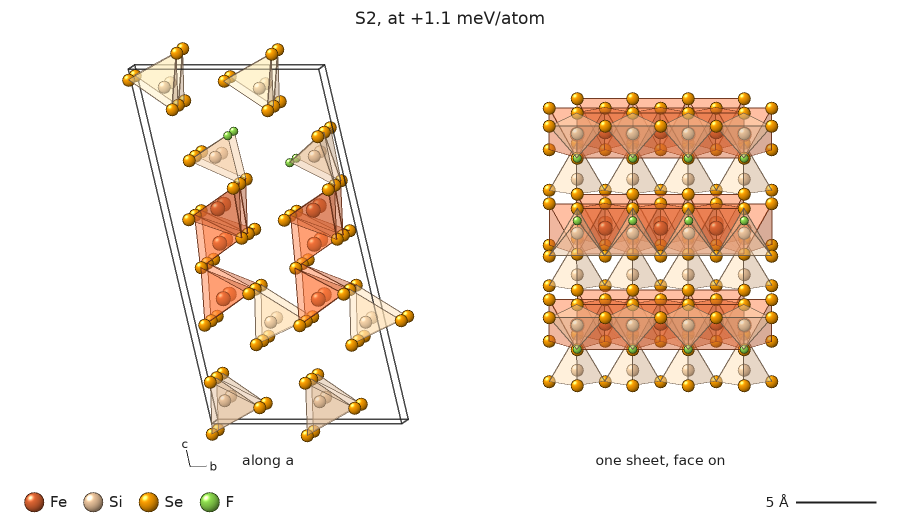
S2, at +1.1 meV/atom, seen along a (left) and as one sheet, face on (right), with its conventional cell outlined. Polyhedra are drawn round Fe and Si.

S3, with 20 atoms in the cell that was calculated:
P1; a 3.502, b 6.032, c 22.333, α 89.5, β 85.7, γ 89.9
Fe 0.806 0.098 0.382
Fe 0.682 0.030 0.637
Fe 0.255 0.107 0.487
Si 0.495 0.767 0.040
Si 0.372 0.165 0.245
Si 0.549 0.011 0.926
Si 0.148 0.566 0.708
Se 0.503 0.137 0.021
Se 0.293 0.368 0.408
Se 0.620 0.681 0.766
Se 0.868 0.405 0.252
Se 0.193 0.731 0.616
Se 0.338 0.900 0.316
Se 0.077 0.130 0.868
Se 0.724 0.266 0.550
Se 0.967 0.646 0.097
Se 0.767 0.841 0.464
Se 0.150 0.191 0.705
Se 0.541 0.641 0.944
F 0.405 0.050 0.181
Fe has 5 Se at 2.35–2.58 Å; Si has 4 Se/F at 1.58–2.29 Å.
Volume 23.52 Å³/atom. Energy +1.4 meV/atom.
By those neighbours, the Fe polyhedra share corners and edges with one another and form chains; the Si polyhedra share corners and edges with one another and form chains. All the bonds between cations and anions together form chains and sheets.

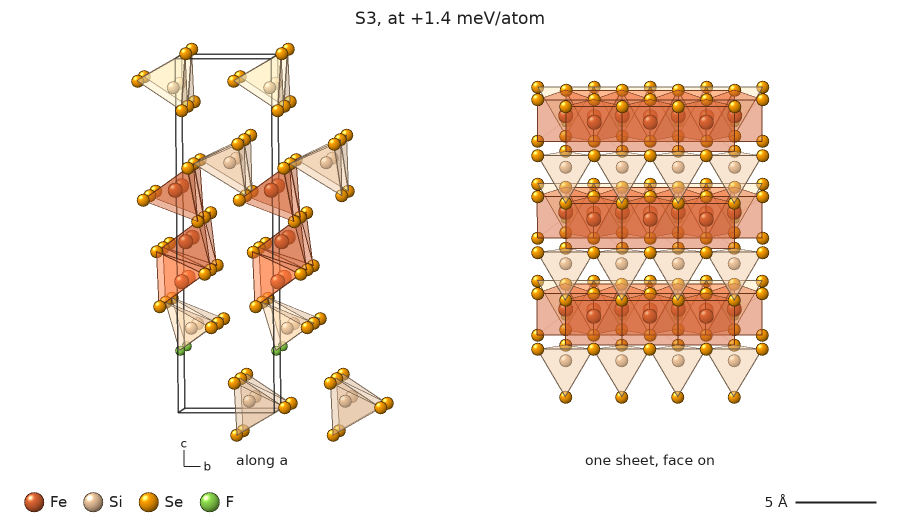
S3, at +1.4 meV/atom, seen along a (left) and as one sheet, face on (right), with its conventional cell outlined. Polyhedra are drawn round Fe and Si.

S4, with 20 atoms in the cell that was calculated:
P1; a 3.495, b 6.006, c 22.514, α 92.7, β 90.1, γ 90.0
Fe 0.099 0.046 0.386
Fe 0.103 0.134 0.636
Fe 0.601 0.043 0.488
Si 0.097 0.438 0.037
Si 0.598 0.006 0.240
Si 0.096 0.183 0.923
Si 0.604 0.610 0.708
Se 0.098 0.064 0.017
Se 0.599 0.777 0.407
Se 0.104 0.503 0.766
Se 0.603 0.433 0.616
Se 0.599 0.232 0.323
Se 0.596 0.058 0.865
Se 0.101 0.887 0.549
Se 0.597 0.563 0.095
Se 0.100 0.310 0.468
Se 0.604 0.985 0.704
Se 0.095 0.556 0.943
Se 0.098 0.073 0.179
F 0.598 0.753 0.257
Fe has 5 Se at 2.36–2.56 Å; Si has 4 Se/F at 1.58–2.29 Å.
Volume 23.60 Å³/atom. Energy +2.2 meV/atom.
By those neighbours, the Fe polyhedra share corners and edges with one another and form chains; the Si polyhedra share corners and edges with one another and form chains. All the bonds between cations and anions together form chains and sheets.

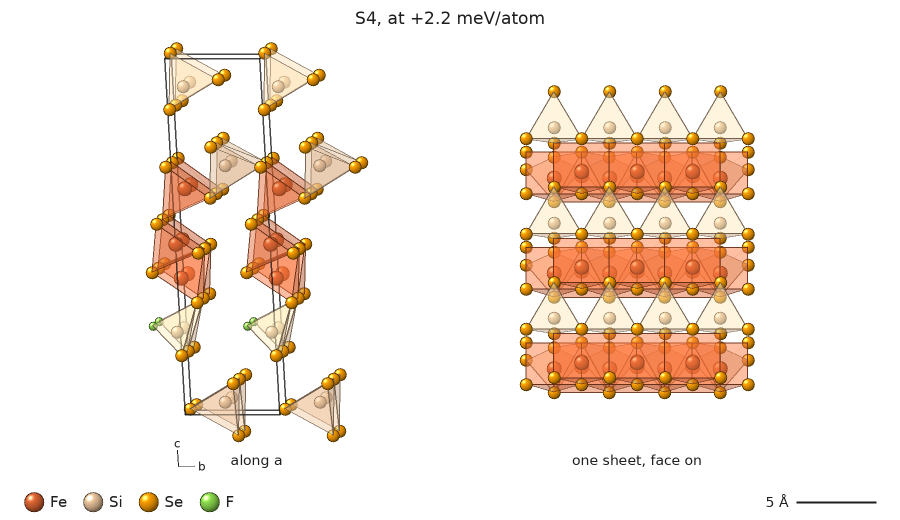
S4, at +2.2 meV/atom, seen along a (left) and as one sheet, face on (right), with its conventional cell outlined. Polyhedra are drawn round Fe and Si.

S5, with 20 atoms in the cell that was calculated:
P1; a 3.502, b 5.987, c 21.980, α 92.1, β 90.0, γ 90.0
Fe 0.149 0.090 0.376
Fe 0.150 0.176 0.634
Fe 0.649 0.087 0.482
Si 0.147 0.500 0.029
Si 0.649 0.025 0.235
Si 0.146 0.987 0.933
Si 0.650 0.648 0.706
Se 0.146 0.119 0.030
Se 0.649 0.820 0.400
Se 0.150 0.537 0.765
Se 0.149 0.782 0.237
Se 0.650 0.475 0.612
Se 0.649 0.287 0.311
Se 0.147 0.606 0.931
Se 0.150 0.931 0.546
Se 0.647 0.627 0.087
Se 0.150 0.354 0.460
Se 0.650 0.024 0.704
Se 0.646 0.095 0.874
F 0.648 0.152 0.173
Fe has 5 Se at 2.36–2.57 Å; Si has 4 Se/F at 1.58–2.29 Å.
Volume 23.03 Å³/atom. Energy +4.7 meV/atom.
By those neighbours, the Fe polyhedra share corners and edges with one another and form chains; the Si polyhedra share corners with one another and form chains and sheets. All the bonds between cations and anions together form sheets.

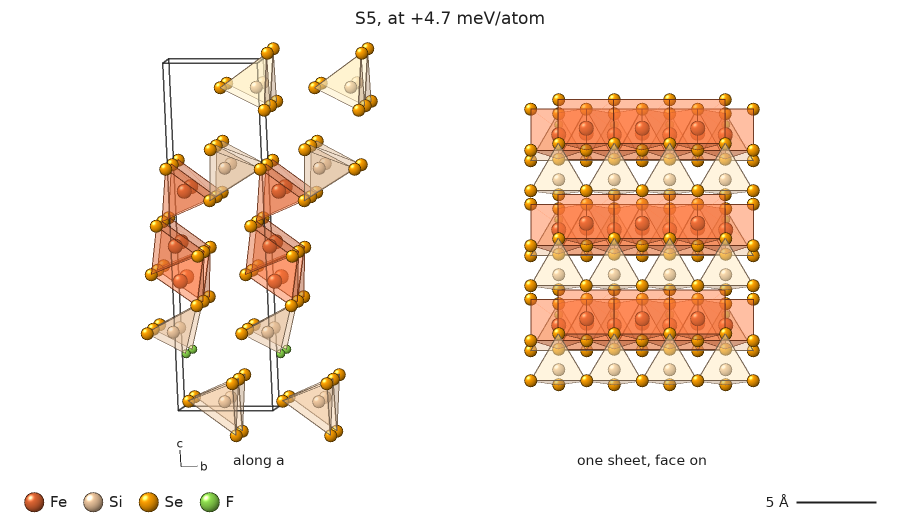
S5, at +4.7 meV/atom, seen along a (left) and as one sheet, face on (right), with its conventional cell outlined. Polyhedra are drawn round Fe and Si.

S6, with 20 atoms in the cell that was calculated:
P1; a 3.482, b 6.072, c 22.235, α 85.9, β 90.0, γ 90.0
Fe 0.824 0.912 0.382
Fe 0.822 0.803 0.630
Fe 0.324 0.911 0.488
Si 0.822 0.553 0.043
Si 0.324 0.994 0.244
Si 0.822 0.818 0.928
Si 0.322 0.576 0.725
Se 0.821 0.925 0.024
Se 0.324 0.178 0.405
Se 0.822 0.434 0.782
Se 0.824 0.234 0.247
Se 0.323 0.492 0.627
Se 0.324 0.724 0.318
Se 0.322 0.951 0.870
Se 0.823 0.075 0.547
Se 0.322 0.419 0.101
Se 0.824 0.647 0.468
Se 0.322 0.946 0.703
Se 0.823 0.447 0.947
F 0.325 0.880 0.182
Fe has 5 Se at 2.36–2.58 Å; Si has 4 Se/F at 1.58–2.28 Å.
Volume 23.45 Å³/atom. Energy +6.1 meV/atom.
By those neighbours, the Fe polyhedra share corners and edges with one another and form chains; the Si polyhedra share corners and edges with one another and form chains. All the bonds between cations and anions together form chains.

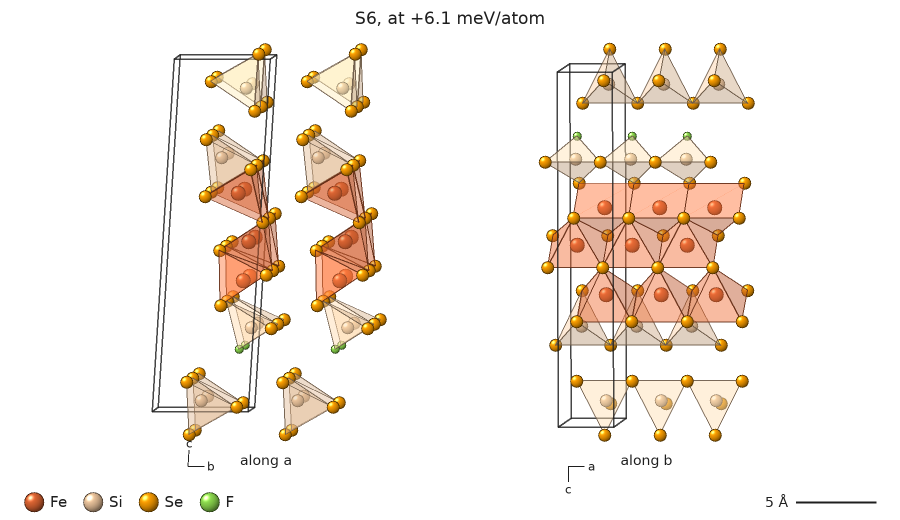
S6, at +6.1 meV/atom, seen along a (left) and along b (right), with its conventional cell outlined. Polyhedra are drawn round Fe and Si.

S7, with 20 atoms in the cell that was calculated:
P1; a 3.482, b 6.057, c 22.325, α 87.5, β 89.9, γ 89.9
Fe 0.804 0.867 0.383
Fe 0.801 0.785 0.630
Fe 0.303 0.877 0.488
Si 0.802 0.252 0.043
Si 0.305 0.933 0.245
Si 0.802 0.034 0.929
Si 0.301 0.565 0.724
Se 0.803 0.887 0.024
Se 0.303 0.136 0.406
Se 0.801 0.428 0.780
Se 0.804 0.174 0.248
Se 0.302 0.473 0.626
Se 0.304 0.671 0.319
Se 0.303 0.927 0.871
Se 0.802 0.048 0.547
Se 0.301 0.363 0.100
Se 0.804 0.610 0.468
Se 0.300 0.934 0.702
Se 0.801 0.399 0.947
F 0.306 0.810 0.183
Fe has 5 Se at 2.36–2.58 Å; Si has 4 Se/F at 1.58–2.28 Å.
Volume 23.52 Å³/atom. Energy +6.8 meV/atom.
By those neighbours, the Fe polyhedra share corners and edges with one another and form chains; the Si polyhedra share corners and edges with one another and form chains. All the bonds between cations and anions together form chains.

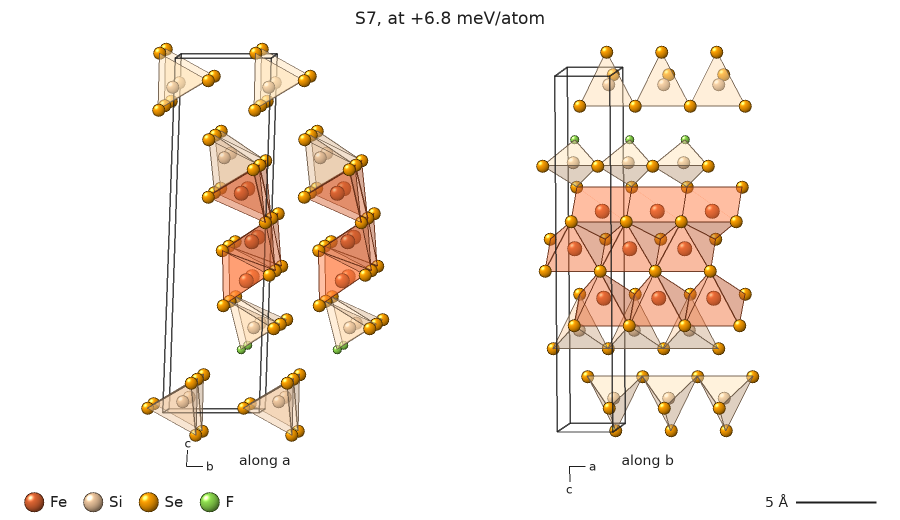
S7, at +6.8 meV/atom, seen along a (left) and along b (right), with its conventional cell outlined. Polyhedra are drawn round Fe and Si.

S8, with 40 atoms in the cell that was calculated:
P1; a 3.484, b 12.153, c 22.626, α 101.6, β 90.3, γ 90.6
Fe 0.878 0.350 0.612
Fe 0.838 0.777 0.368
Fe 0.350 0.794 0.511
Fe 0.850 0.851 0.617
Fe 0.842 0.279 0.368
Fe 0.377 0.293 0.507
Si 0.782 0.208 0.955
Si 0.378 0.387 0.752
Si 0.804 0.630 0.071
Si 0.334 0.847 0.274
Si 0.799 0.708 0.957
Si 0.356 0.886 0.756
Si 0.782 0.131 0.069
Si 0.338 0.346 0.273
Se 0.784 0.031 0.973
Se 0.373 0.205 0.591
Se 0.833 0.891 0.217
Se 0.873 0.266 0.750
Se 0.347 0.935 0.373
Se 0.380 0.479 0.675
Se 0.305 0.592 0.129
Se 0.845 0.682 0.451
Se 0.282 0.247 0.898
Se 0.884 0.436 0.526
Se 0.329 0.671 0.294
Se 0.812 0.807 0.053
Se 0.788 0.531 0.974
Se 0.346 0.706 0.594
Se 0.837 0.389 0.216
Se 0.851 0.765 0.754
Se 0.348 0.437 0.372
Se 0.358 0.979 0.679
Se 0.283 0.093 0.128
Se 0.867 0.180 0.449
Se 0.299 0.746 0.899
Se 0.854 0.937 0.530
Se 0.333 0.172 0.295
Se 0.774 0.308 0.052
F 0.391 0.479 0.812
F 0.364 0.976 0.817
Fe has 5 Se at 2.35–2.58 Å; Si has 4 Se/F at 1.58–2.29 Å.
Volume 23.46 Å³/atom. Energy +6.9 meV/atom.
By those neighbours, the Fe polyhedra share corners and edges with one another and form chains; the Si polyhedra share corners and edges with one another and form chains. All the bonds between cations and anions together form chains.

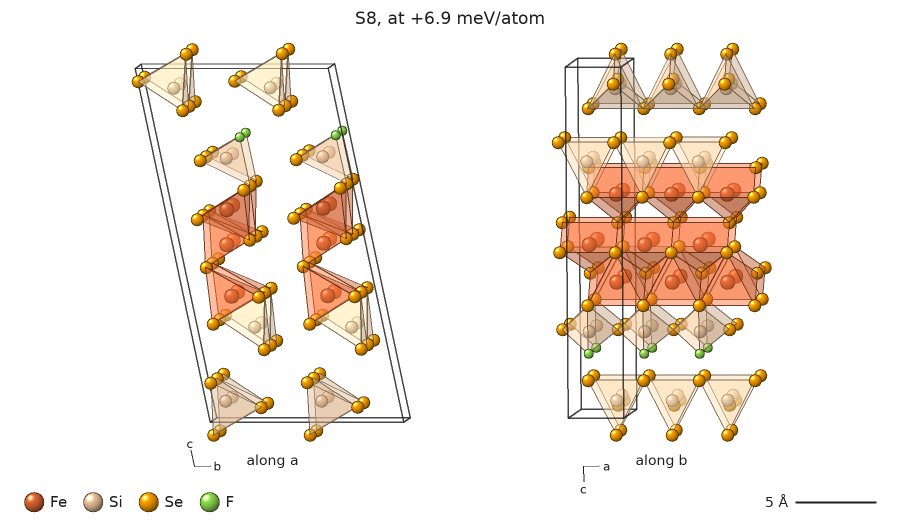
S8, at +6.9 meV/atom, seen along a (left) and along b (right), with its conventional cell outlined. Polyhedra are drawn round Fe and Si.

S9, with 40 atoms in the cell that was calculated:
P1; a 3.480, b 12.132, c 22.738, α 101.0, β 90.0, γ 90.0
Fe 0.475 0.867 0.117
Fe 0.472 0.297 0.869
Fe 0.972 0.313 0.010
Fe 0.473 0.367 0.112
Fe 0.472 0.798 0.870
Fe 0.974 0.815 0.012
Si 0.470 0.718 0.460
Si 0.976 0.894 0.255
Si 0.470 0.142 0.571
Si 0.972 0.364 0.774
Si 0.470 0.218 0.456
Si 0.973 0.414 0.258
Si 0.470 0.644 0.575
Si 0.972 0.864 0.775
Se 0.469 0.041 0.476
Se 0.975 0.722 0.094
Se 0.472 0.406 0.717
Se 0.475 0.772 0.253
Se 0.972 0.454 0.872
Se 0.976 0.992 0.180
Se 0.970 0.105 0.629
Se 0.472 0.201 0.951
Se 0.971 0.754 0.401
Se 0.473 0.455 0.027
Se 0.971 0.190 0.796
Se 0.471 0.318 0.552
Se 0.470 0.542 0.480
Se 0.973 0.223 0.093
Se 0.472 0.907 0.718
Se 0.973 0.955 0.873
Se 0.974 0.489 0.175
Se 0.970 0.607 0.633
Se 0.474 0.704 0.953
Se 0.970 0.256 0.399
Se 0.475 0.958 0.032
Se 0.972 0.690 0.797
Se 0.470 0.820 0.554
Se 0.473 0.475 0.319
F 0.976 0.982 0.316
F 0.973 0.281 0.241
Fe has 5 Se at 2.36–2.58 Å; Si has 4 Se/F at 1.58–2.28 Å.
Volume 23.55 Å³/atom. Energy +7.0 meV/atom.
By those neighbours, the Fe polyhedra share corners and edges with one another and form chains; the Si polyhedra share corners and edges with one another and form chains. All the bonds between cations and anions together form chains.

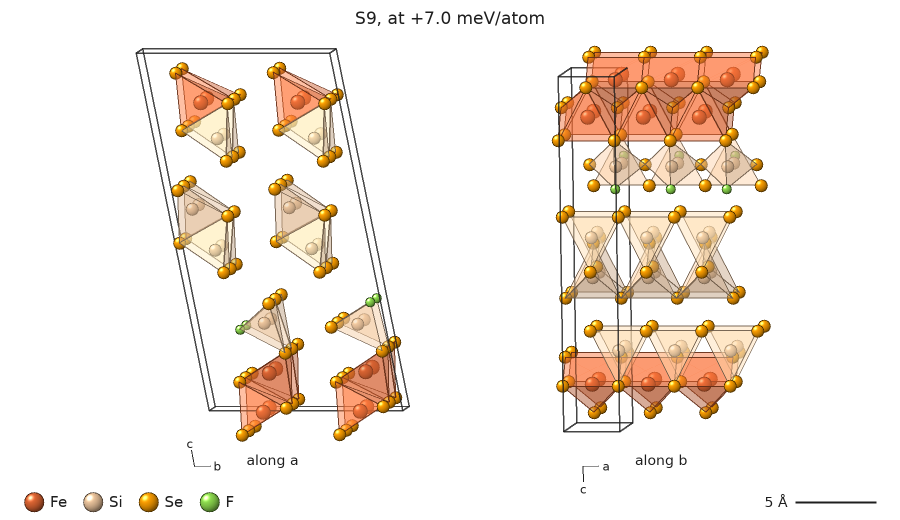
S9, at +7.0 meV/atom, seen along a (left) and along b (right), with its conventional cell outlined. Polyhedra are drawn round Fe and Si.

S10, with 20 atoms in the cell that was calculated:
P1; a 3.510, b 6.034, c 22.275, α 84.7, β 89.9, γ 89.9
Fe 0.727 0.813 0.382
Fe 0.722 0.101 0.642
Fe 0.226 0.800 0.489
Si 0.728 0.486 0.044
Si 0.229 0.912 0.243
Si 0.728 0.766 0.930
Si 0.222 0.535 0.711
Se 0.725 0.861 0.026
Se 0.226 0.076 0.406
Se 0.721 0.398 0.770
Se 0.729 0.151 0.247
Se 0.223 0.405 0.619
Se 0.228 0.631 0.317
Se 0.228 0.903 0.871
Se 0.725 0.943 0.551
Se 0.228 0.346 0.101
Se 0.726 0.537 0.466
Se 0.222 0.911 0.709
Se 0.732 0.390 0.947
F 0.231 0.805 0.181
Fe has 5 Se at 2.33–2.57 Å; Si has 4 Se/F at 1.58–2.30 Å.
Volume 23.49 Å³/atom. Energy +7.1 meV/atom.
By those neighbours, the Fe polyhedra share corners and edges with one another and form chains; the Si polyhedra share corners and edges with one another and form chains. All the bonds between cations and anions together form chains and sheets.

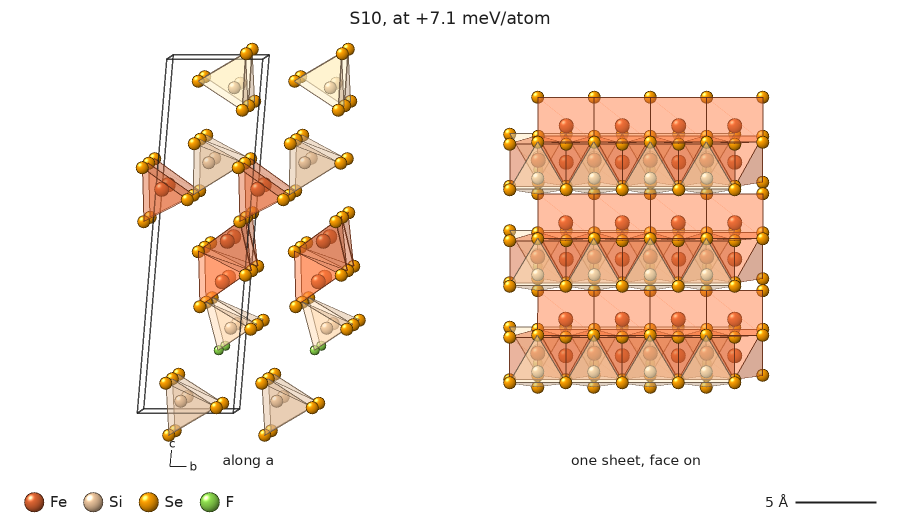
S10, at +7.1 meV/atom, seen along a (left) and as one sheet, face on (right), with its conventional cell outlined. Polyhedra are drawn round Fe and Si.

S11, with 40 atoms in the cell that was calculated:
P1; a 3.483, b 12.141, c 22.960, α 102.8, β 94.0, γ 90.2
Fe 0.614 0.880 0.115
Fe 0.501 0.300 0.869
Fe 0.067 0.324 0.011
Fe 0.615 0.380 0.116
Fe 0.499 0.800 0.869
Fe 0.065 0.824 0.011
Si 0.314 0.699 0.459
Si 0.178 0.911 0.252
Si 0.365 0.130 0.573
Si 0.958 0.362 0.774
Si 0.313 0.200 0.459
Si 0.180 0.411 0.253
Si 0.366 0.630 0.573
Si 0.957 0.862 0.774
Se 0.320 0.024 0.478
Se 0.101 0.734 0.092
Se 0.433 0.402 0.718
Se 0.674 0.788 0.247
Se 0.004 0.458 0.872
Se 0.145 0.008 0.180
Se 0.892 0.096 0.631
Se 0.538 0.210 0.951
Se 0.788 0.734 0.401
Se 0.578 0.467 0.031
Se 0.966 0.189 0.797
Se 0.359 0.305 0.554
Se 0.321 0.524 0.478
Se 0.103 0.234 0.092
Se 0.431 0.902 0.718
Se 0.676 0.288 0.247
Se 0.002 0.958 0.872
Se 0.146 0.508 0.180
Se 0.892 0.596 0.631
Se 0.537 0.710 0.951
Se 0.787 0.234 0.401
Se 0.576 0.967 0.031
Se 0.965 0.689 0.796
Se 0.359 0.805 0.554
F 0.209 0.998 0.315
F 0.211 0.498 0.315
Fe has 5 Se at 2.36–2.58 Å; Si has 4 Se/F at 1.58–2.29 Å.
Volume 23.61 Å³/atom. Energy +7.6 meV/atom.
By those neighbours, the Fe polyhedra share corners and edges with one another and form chains; the Si polyhedra share corners and edges with one another and form chains. All the bonds between cations and anions together form chains.

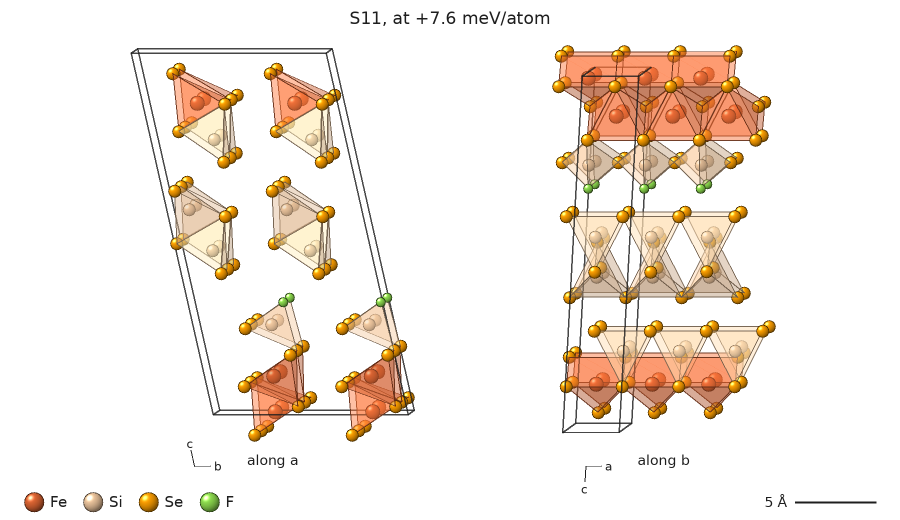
S11, at +7.6 meV/atom, seen along a (left) and along b (right), with its conventional cell outlined. Polyhedra are drawn round Fe and Si.

S12, with 20 atoms in the cell that was calculated:
P1; a 3.483, b 6.072, c 22.401, α 87.2, β 86.5, γ 89.4
Fe 0.603 0.351 0.882
Fe 0.501 0.261 0.128
Fe 0.061 0.357 0.987
Si 0.353 0.046 0.539
Si 0.159 0.428 0.745
Si 0.394 0.301 0.424
Si 0.968 0.041 0.223
Se 0.351 0.416 0.519
Se 0.089 0.619 0.905
Se 0.448 0.905 0.279
Se 0.652 0.667 0.750
Se 0.008 0.950 0.125
Se 0.132 0.159 0.818
Se 0.915 0.429 0.366
Se 0.534 0.525 0.046
Se 0.833 0.918 0.596
Se 0.574 0.092 0.966
Se 0.970 0.410 0.201
Se 0.397 0.932 0.443
F 0.190 0.316 0.682
Fe has 5 Se at 2.35–2.58 Å; Si has 4 Se/F at 1.58–2.29 Å.
Volume 23.61 Å³/atom. Energy +7.6 meV/atom.
By those neighbours, the Fe polyhedra share corners and edges with one another and form chains; the Si polyhedra share corners and edges with one another and form chains. All the bonds between cations and anions together form chains.

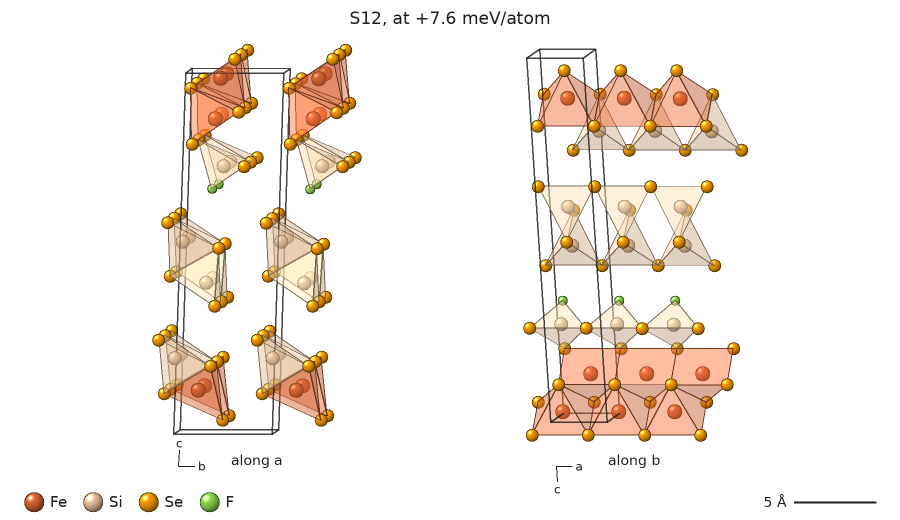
S12, at +7.6 meV/atom, seen along a (left) and along b (right), with its conventional cell outlined. Polyhedra are drawn round Fe and Si.

S13, with 20 atoms in the cell that was calculated:
P1; a 3.478, b 6.052, c 22.523, α 94.7, β 90.0, γ 90.0
Fe 0.195 0.090 0.388
Fe 0.194 0.194 0.631
Fe 0.695 0.087 0.490
Si 0.197 0.453 0.040
Si 0.696 0.042 0.242
Si 0.197 0.187 0.926
Si 0.694 0.425 0.725
Se 0.197 0.079 0.020
Se 0.695 0.822 0.407
Se 0.194 0.567 0.782
Se 0.694 0.507 0.629
Se 0.696 0.273 0.326
Se 0.696 0.054 0.867
Se 0.194 0.921 0.549
Se 0.697 0.584 0.099
Se 0.195 0.354 0.473
Se 0.694 0.053 0.703
Se 0.197 0.560 0.946
Se 0.196 0.106 0.182
F 0.696 0.792 0.258
Fe has 5 Se at 2.36–2.58 Å; Si has 4 Se/F at 1.58–2.28 Å.
Volume 23.62 Å³/atom. Energy +8.0 meV/atom.
By those neighbours, the Fe polyhedra share corners and edges with one another and form chains; the Si polyhedra share corners and edges with one another and form chains. All the bonds between cations and anions together form chains.

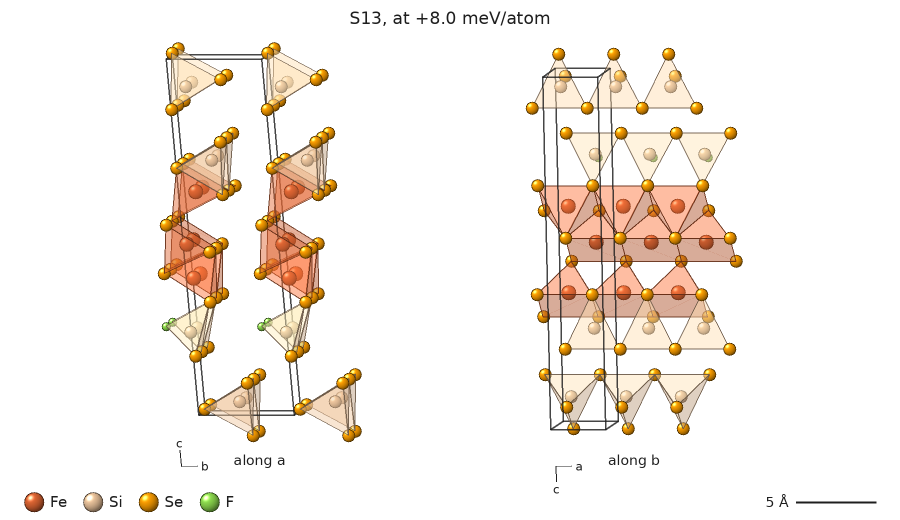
S13, at +8.0 meV/atom, seen along a (left) and along b (right), with its conventional cell outlined. Polyhedra are drawn round Fe and Si.

S14, with 40 atoms in the cell that was calculated:
Cm; a 44.116, b 6.994, c 6.005, α 90.0, β 91.7, γ 90.0
Fe 2a 0.383 0.500 0.923
Fe 2a 0.254 0.500 0.842
Fe 4b 0.330 0.750 0.928
Fe 2a 0.383 0.000 0.923
Fe 2a 0.254 0.000 0.842
Si 2a 0.053 0.000 0.528
Si 4b 0.453 0.750 0.990
Si 2a 0.105 0.500 0.001
Si 4b 0.218 0.750 0.372
Si 2a 0.055 0.500 0.495
Si 2a 0.107 0.000 0.809
Se 2a 0.058 0.000 0.907
Se 4b 0.370 0.750 0.193
Se 2a 0.188 0.500 0.483
Se 2a 0.451 0.500 0.233
Se 4b 0.265 0.750 0.542
Se 4b 0.415 0.750 0.727
Se 4b 0.137 0.748 0.921
Se 2a 0.298 0.500 0.085
Se 4b 0.025 0.251 0.388
Se 2a 0.341 0.500 0.661
Se 4b 0.219 0.750 0.996
Se 2a 0.057 0.500 0.876
Se 2a 0.104 0.500 0.383
Se 2a 0.188 0.000 0.483
Se 2a 0.451 0.000 0.231
Se 2a 0.298 0.000 0.084
Se 2a 0.341 0.000 0.661
Se 2a 0.102 0.000 0.432
F 4b 0.484 0.747 0.866
Fe has 5 Se at 2.36–2.57 Å; Si has 4 Se/F at 1.58–2.30 Å.
Volume 23.15 Å³/atom. Energy +8.5 meV/atom.
By those neighbours, the Fe polyhedra share corners and edges with one another and form chains; the Si polyhedra share corners and edges with one another and form chains and sheets. All the bonds between cations and anions together form sheets.

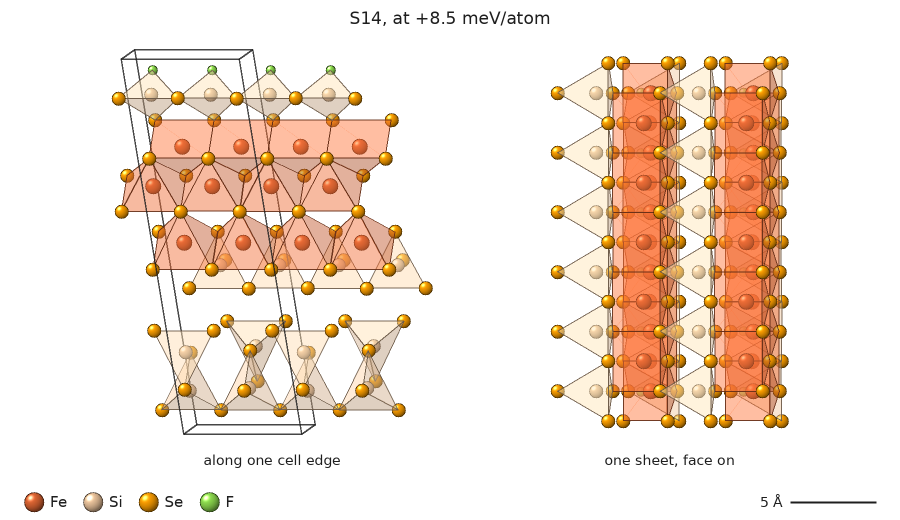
S14, at +8.5 meV/atom, seen along one cell edge (left) and as one sheet, face on (right), with its smallest cell outlined. Polyhedra are drawn round Fe and Si where four to nine neighbours enclose it.

S15, with 20 atoms in the cell that was calculated:
Pm; a 6.102, b 3.486, c 22.303, α 90.0, β 96.6, γ 90.0
Fe 1b 0.753 0.500 0.598
Fe 1b 0.837 0.500 0.369
Fe 1a 0.017 0.000 0.527
Si 1b 0.551 0.500 0.955
Si 1a 0.921 0.000 0.750
Si 1b 0.827 0.500 0.071
Si 1a 0.606 0.000 0.272
Se 1b 0.924 0.500 0.976
Se 1b 0.143 0.500 0.599
Se 1b 0.462 0.500 0.214
Se 1a 0.527 0.000 0.370
Se 1a 0.651 0.000 0.672
Se 1a 0.966 0.000 0.130
Se 1b 0.105 0.500 0.456
Se 1a 0.413 0.000 0.896
Se 1a 0.626 0.000 0.525
Se 1a 0.977 0.000 0.298
Se 1b 0.454 0.500 0.050
Se 1b 0.890 0.500 0.814
F 1a 0.157 0.000 0.727
Fe has 5 Se at 2.37–2.57 Å; Si has 4 Se/F at 1.58–2.29 Å.
Volume 23.57 Å³/atom. Energy +9.1 meV/atom.
By those neighbours, the Fe polyhedra share corners and edges with one another and form chains; the Si polyhedra share corners and edges with one another and form chains. All the bonds between cations and anions together form chains.

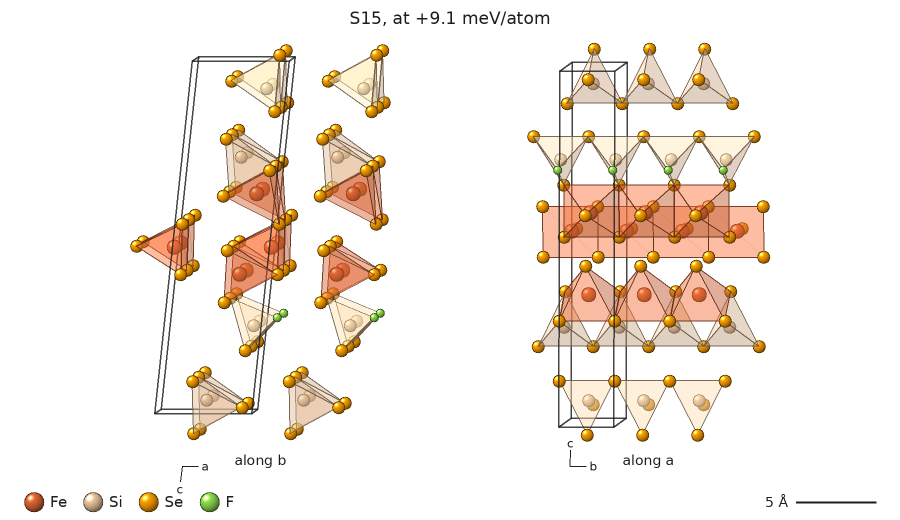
S15, at +9.1 meV/atom, seen along b (left) and along a (right), with its conventional cell outlined. Polyhedra are drawn round Fe and Si.

S16, with 40 atoms in the cell that was calculated:
P1; a 3.495, b 6.039, c 44.769, α 86.5, β 90.0, γ 90.0
Fe 0.848 0.964 0.191
Fe 0.846 0.854 0.318
Fe 0.348 0.956 0.243
Fe 0.845 0.903 0.688
Fe 0.843 0.954 0.816
Fe 0.345 0.912 0.738
Si 0.847 0.599 0.023
Si 0.349 0.049 0.122
Si 0.843 0.782 0.462
Si 0.346 0.376 0.353
Si 0.843 0.517 0.518
Si 0.346 0.970 0.619
Si 0.846 0.863 0.966
Si 0.343 0.444 0.860
Se 0.846 0.972 0.014
Se 0.348 0.230 0.203
Se 0.846 0.479 0.383
Se 0.849 0.289 0.124
Se 0.347 0.558 0.307
Se 0.349 0.777 0.159
Se 0.343 0.913 0.433
Se 0.847 0.105 0.274
Se 0.347 0.466 0.051
Se 0.848 0.693 0.232
Se 0.346 0.002 0.352
Se 0.844 0.409 0.471
Se 0.843 0.890 0.509
Se 0.345 0.177 0.698
Se 0.843 0.538 0.889
Se 0.846 0.211 0.620
Se 0.343 0.633 0.814
Se 0.346 0.706 0.657
Se 0.347 0.993 0.937
Se 0.343 0.124 0.780
Se 0.343 0.384 0.547
Se 0.845 0.653 0.732
Se 0.343 0.071 0.855
Se 0.847 0.490 0.975
F 0.349 0.935 0.091
F 0.347 0.847 0.589
Fe has 4 to 6 Se at 2.33–2.62 Å; Si has 4 Se/F at 1.58–2.29 Å.
Volume 23.58 Å³/atom. Energy +9.6 meV/atom.
By those neighbours, the Fe polyhedra share corners, edges and faces with one another and form chains; the Si polyhedra share corners and edges with one another and form chains. All the bonds between cations and anions together form chains and sheets.

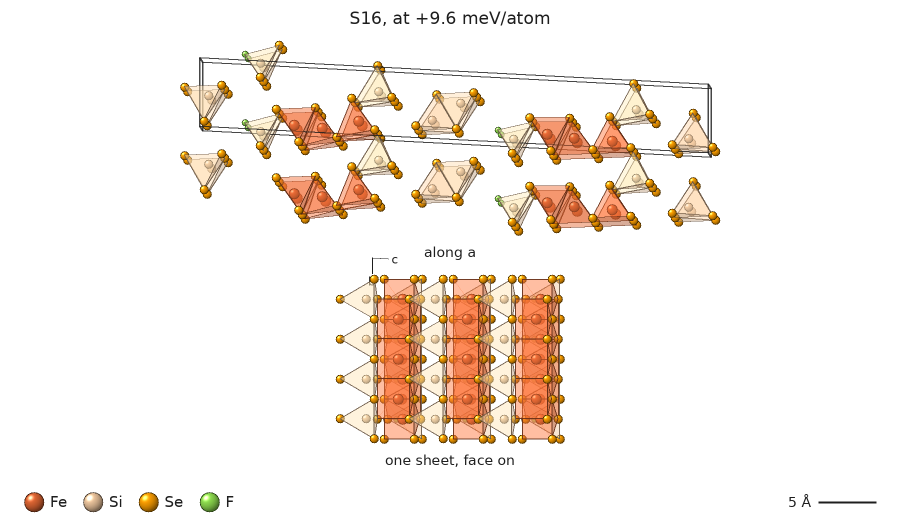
S16, at +9.6 meV/atom, seen along a (above) and as one sheet, face on (below), with its conventional cell outlined. Polyhedra are drawn round Fe and Si.

S17, with 40 atoms in the cell that was calculated:
P1; a 3.483, b 6.028, c 44.500, α 93.6, β 90.0, γ 90.0
Fe 0.150 0.110 0.193
Fe 0.152 0.208 0.317
Fe 0.651 0.106 0.246
Fe 0.168 0.080 0.694
Fe 0.166 0.182 0.818
Fe 0.668 0.079 0.746
Si 0.153 0.488 0.021
Si 0.650 0.036 0.123
Si 0.162 0.186 0.466
Si 0.653 0.434 0.365
Si 0.163 0.449 0.524
Si 0.668 0.000 0.624
Si 0.154 0.966 0.974
Si 0.667 0.416 0.865
Se 0.152 0.109 0.022
Se 0.650 0.841 0.204
Se 0.154 0.575 0.393
Se 0.150 0.794 0.124
Se 0.652 0.522 0.316
Se 0.651 0.302 0.161
Se 0.661 0.055 0.437
Se 0.151 0.940 0.276
Se 0.653 0.620 0.050
Se 0.151 0.373 0.236
Se 0.652 0.062 0.354
Se 0.163 0.559 0.476
Se 0.162 0.075 0.514
Se 0.668 0.811 0.705
Se 0.167 0.559 0.893
Se 0.167 0.758 0.626
Se 0.667 0.494 0.815
Se 0.668 0.270 0.662
Se 0.654 0.067 0.944
Se 0.168 0.914 0.776
Se 0.663 0.581 0.553
Se 0.168 0.345 0.736
Se 0.667 0.043 0.855
Se 0.153 0.587 0.973
F 0.650 0.159 0.093
F 0.667 0.117 0.594
Fe has 5 Se at 2.36–2.58 Å; Si has 4 Se/F at 1.58–2.29 Å.
Volume 23.31 Å³/atom. Energy +9.7 meV/atom.
By those neighbours, the Fe polyhedra share corners and edges with one another and form chains; the Si polyhedra share corners and edges with one another and form chains and sheets. All the bonds between cations and anions together form chains and sheets.

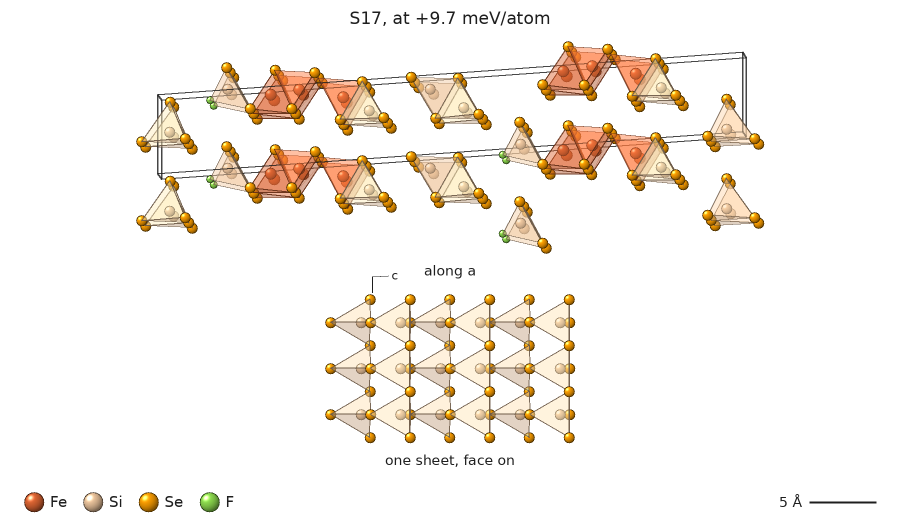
S17, at +9.7 meV/atom, seen along a (above) and as one sheet, face on (below), with its conventional cell outlined. Polyhedra are drawn round Fe and Si.

S18, with 40 atoms in the cell that was calculated:
P1; a 7.063, b 12.462, c 12.701, α 118.9, β 90.0, γ 98.1
Fe 0.515 0.965 0.277
Fe 0.669 0.526 0.712
Fe 0.210 0.804 0.089
Fe 0.021 0.972 0.286
Fe 0.146 0.526 0.711
Fe 0.744 0.804 0.088
Si 0.058 0.127 0.927
Si 0.322 0.178 0.543
Si 0.624 0.391 0.102
Si 0.926 0.602 0.533
Si 0.557 0.126 0.927
Si 0.816 0.169 0.534
Si 0.124 0.393 0.101
Si 0.426 0.603 0.544
Se 0.581 0.224 0.133
Se 0.230 0.828 0.283
Se 0.541 0.068 0.565
Se 0.447 0.684 0.743
Se 0.314 0.146 0.352
Se 0.906 0.525 0.191
Se 0.755 0.592 0.938
Se 0.274 0.993 0.839
Se 0.501 0.902 0.060
Se 0.641 0.468 0.454
Se 0.098 0.293 0.896
Se 0.370 0.376 0.694
Se 0.084 0.227 0.132
Se 0.736 0.829 0.283
Se 0.044 0.067 0.561
Se 0.949 0.693 0.732
Se 0.809 0.141 0.345
Se 0.408 0.527 0.186
Se 0.094 0.592 0.938
Se 0.774 0.994 0.839
Se 0.010 0.934 0.077
Se 0.144 0.468 0.455
Se 0.600 0.293 0.898
Se 0.867 0.364 0.685
F 0.951 0.701 0.488
F 0.452 0.707 0.506
Fe has 4 to 6 Se at 2.34–2.99 Å; Si has 4 Se/F at 1.58–2.31 Å; Se–Se contacts of 2.39 Å.
Volume 24.14 Å³/atom. Energy +10.2 meV/atom.
By those neighbours, the Fe polyhedra share corners and edges with one another and form chains; the Si polyhedra share corners and edges with one another and form chains. All the bonds between cations and anions together form chains and sheets.

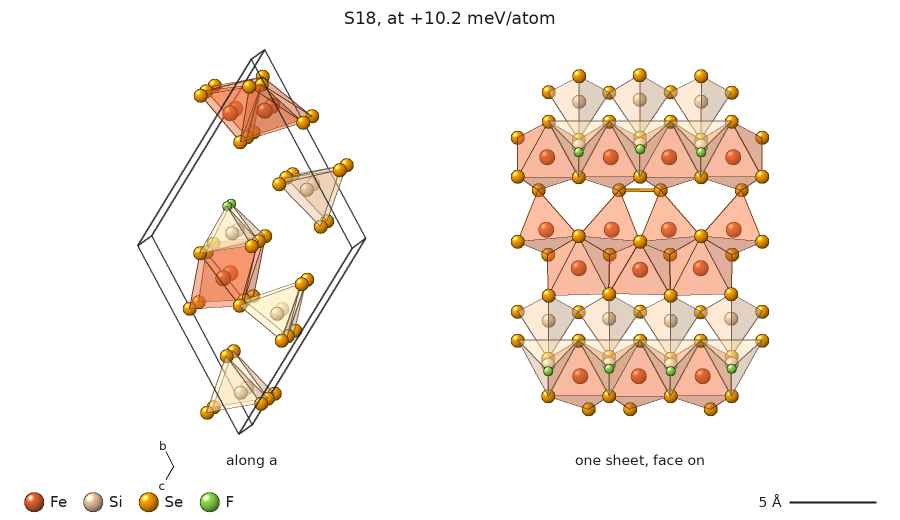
S18, at +10.2 meV/atom, seen along a (left) and as one sheet, face on (right), with its conventional cell outlined. Polyhedra are drawn round Fe and Si.

S19, with 40 atoms in the cell that was calculated:
P1; a 3.494, b 6.055, c 44.656, α 87.9, β 90.0, γ 90.0
Fe 0.194 0.541 0.701
Fe 0.193 0.338 0.816
Fe 0.693 0.239 0.738
Fe 0.191 0.982 0.201
Fe 0.191 0.783 0.320
Fe 0.691 0.690 0.240
Si 0.194 0.973 0.522
Si 0.694 0.446 0.624
Si 0.192 0.190 0.965
Si 0.693 0.519 0.864
Si 0.192 0.409 0.022
Si 0.691 0.878 0.124
Si 0.194 0.748 0.465
Si 0.691 0.236 0.358
Se 0.193 0.607 0.513
Se 0.194 0.147 0.703
Se 0.193 0.633 0.893
Se 0.194 0.207 0.622
Se 0.693 0.649 0.816
Se 0.694 0.675 0.663
Se 0.693 0.081 0.935
Se 0.193 0.114 0.774
Se 0.694 0.084 0.550
Se 0.693 0.632 0.738
Se 0.693 0.159 0.852
Se 0.193 0.554 0.974
Se 0.192 0.044 0.012
Se 0.191 0.590 0.204
Se 0.191 0.118 0.387
Se 0.192 0.639 0.123
Se 0.691 0.611 0.354
Se 0.691 0.113 0.162
Se 0.694 0.639 0.436
Se 0.191 0.580 0.276
Se 0.692 0.519 0.050
Se 0.691 0.083 0.236
Se 0.691 0.087 0.312
Se 0.194 0.114 0.474
F 0.694 0.605 0.595
F 0.692 0.033 0.095
Fe has 5 Se at 2.38–2.57 Å; Si has 4 Se/F at 1.58–2.29 Å.
Volume 23.61 Å³/atom. Energy +10.3 meV/atom.
By those neighbours, the Fe polyhedra share corners and edges with one another and form chains; the Si polyhedra share corners and edges with one another and form chains. All the bonds between cations and anions together form chains and sheets.

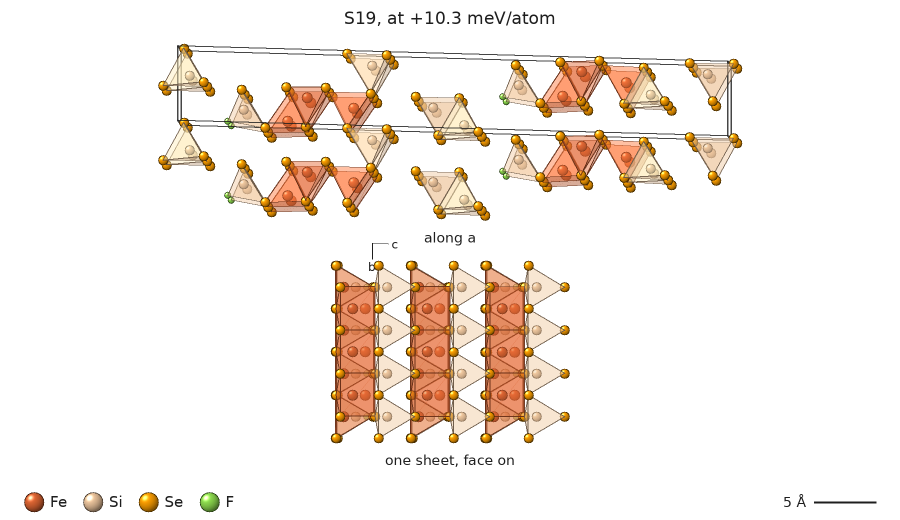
S19, at +10.3 meV/atom, seen along a (above) and as one sheet, face on (below), with its conventional cell outlined. Polyhedra are drawn round Fe and Si.

S20, with 40 atoms in the cell that was calculated:
P1; a 6.030, b 6.979, c 22.258, α 89.9, β 87.0, γ 90.0
Fe 0.946 0.075 0.382
Fe 0.859 0.079 0.634
Fe 0.948 0.325 0.487
Fe 0.946 0.575 0.382
Fe 0.859 0.570 0.634
Fe 0.948 0.825 0.487
Si 0.563 0.074 0.043
Si 0.021 0.326 0.243
Si 0.824 0.074 0.929
Si 0.588 0.324 0.721
Si 0.563 0.574 0.043
Si 0.021 0.826 0.243
Si 0.824 0.575 0.929
Si 0.387 0.824 0.713
Se 0.936 0.073 0.024
Se 0.214 0.325 0.406
Se 0.456 0.072 0.778
Se 0.263 0.076 0.247
Se 0.534 0.324 0.621
Se 0.754 0.326 0.318
Se 0.952 0.324 0.871
Se 0.110 0.076 0.548
Se 0.432 0.324 0.100
Se 0.682 0.075 0.467
Se 0.967 0.324 0.710
Se 0.451 0.075 0.947
Se 0.936 0.573 0.024
Se 0.214 0.825 0.406
Se 0.456 0.576 0.778
Se 0.262 0.576 0.247
Se 0.564 0.825 0.620
Se 0.754 0.826 0.318
Se 0.953 0.824 0.871
Se 0.110 0.573 0.548
Se 0.432 0.824 0.100
Se 0.682 0.575 0.467
Se 0.012 0.824 0.702
Se 0.451 0.576 0.947
F 0.902 0.326 0.182
F 0.902 0.827 0.182
Fe has 5 Se at 2.36–2.63 Å; Si has 4 Se/F at 1.58–2.30 Å.
Volume 23.38 Å³/atom. Energy +10.8 meV/atom.

S21, with 20 atoms in the cell that was calculated:
P1; a 3.507, b 6.015, c 22.750, α 86.9, β 85.6, γ 90.0
Fe 0.259 0.977 0.388
Fe 0.137 0.908 0.633
Fe 0.710 0.990 0.486
Si 0.935 0.593 0.031
Si 0.335 0.001 0.233
Si 0.992 0.850 0.918
Si 0.600 0.428 0.705
Se 0.947 0.967 0.011
Se 0.753 0.240 0.400
Se 0.072 0.531 0.763
Se 0.646 0.608 0.614
Se 0.299 0.742 0.308
Se 0.520 0.976 0.860
Se 0.180 0.153 0.546
Se 0.406 0.467 0.089
Se 0.218 0.719 0.469
Se 0.603 0.054 0.700
Se 0.980 0.477 0.938
Se 0.866 0.968 0.170
F 0.323 0.242 0.258
Fe has 4 or 5 Se at 2.35–2.57 Å; Si has 4 Se/F at 1.59–2.29 Å.
Volume 23.89 Å³/atom. Energy +11.0 meV/atom.
By those neighbours, the Fe polyhedra share corners and edges with one another and form chains; the Si polyhedra share corners and edges with one another and form chains. All the bonds between cations and anions together form chains and sheets.

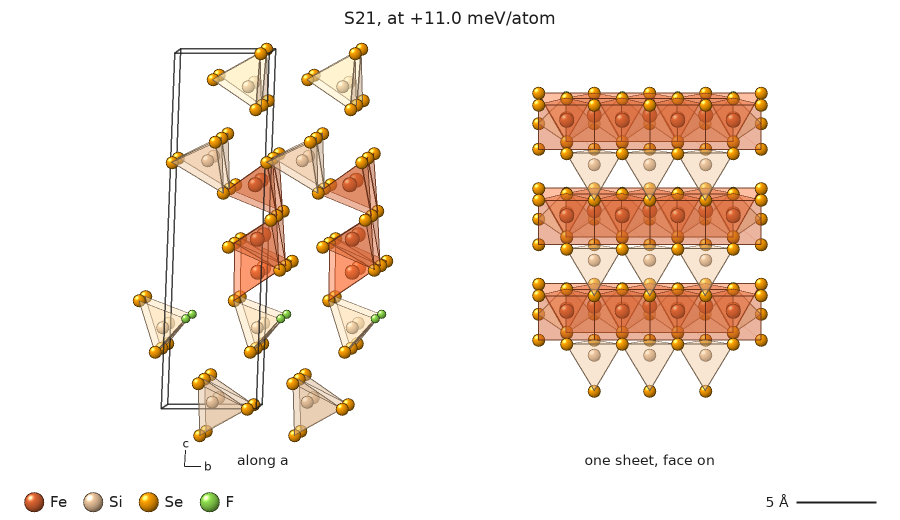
S21, at +11.0 meV/atom, seen along a (left) and as one sheet, face on (right), with its conventional cell outlined. Polyhedra are drawn round Fe and Si.

S22, with 20 atoms in the cell that was calculated:
P1; a 3.507, b 12.056, c 12.701, α 64.4, β 82.1, γ 90.0
Fe 0.109 0.735 0.292
Fe 0.161 0.273 0.188
Fe 0.620 0.941 0.270
Si 0.868 0.098 0.776
Si 0.573 0.453 0.365
Si 0.897 0.889 0.719
Si 0.777 0.455 0.956
Se 0.808 0.892 0.898
Se 0.543 0.741 0.425
Se 0.010 0.436 0.490
Se 0.731 0.251 0.048
Se 0.651 0.642 0.207
Se 0.411 0.784 0.689
Se 0.091 0.041 0.329
Se 0.354 0.204 0.805
Se 0.187 0.940 0.136
Se 0.246 0.535 0.018
Se 0.956 0.093 0.598
Se 0.593 0.289 0.325
F 0.846 0.506 0.817
Fe has 5 or 6 Se at 2.35–2.94 Å; Si has 4 Se/F at 1.58–2.30 Å.
Volume 23.93 Å³/atom. Energy +11.3 meV/atom.

S23, with 40 atoms in the cell that was calculated:
P1; a 3.481, b 12.257, c 22.529, α 80.3, β 90.0, γ 90.0
Fe 0.168 0.589 0.597
Fe 0.165 0.228 0.366
Fe 0.664 0.207 0.504
Fe 0.165 0.137 0.610
Fe 0.169 0.725 0.365
Fe 0.668 0.747 0.521
Si 0.169 0.789 0.955
Si 0.668 0.609 0.751
Si 0.166 0.370 0.067
Si 0.665 0.160 0.269
Si 0.166 0.290 0.952
Si 0.665 0.093 0.748
Si 0.169 0.871 0.069
Si 0.668 0.658 0.270
Se 0.169 0.965 0.973
Se 0.168 0.784 0.590
Se 0.165 0.116 0.212
Se 0.168 0.727 0.753
Se 0.665 0.072 0.367
Se 0.668 0.508 0.675
Se 0.666 0.410 0.125
Se 0.164 0.324 0.450
Se 0.669 0.747 0.897
Se 0.668 0.553 0.526
Se 0.665 0.332 0.293
Se 0.166 0.195 0.048
Se 0.165 0.465 0.972
Se 0.664 0.279 0.595
Se 0.168 0.615 0.212
Se 0.165 0.211 0.751
Se 0.669 0.570 0.367
Se 0.665 0.006 0.667
Se 0.669 0.912 0.127
Se 0.168 0.820 0.449
Se 0.666 0.249 0.894
Se 0.165 0.067 0.517
Se 0.668 0.830 0.294
Se 0.169 0.695 0.051
F 0.668 0.520 0.811
F 0.666 0.000 0.806
Fe has 5 Se at 2.36–2.58 Å; Si has 4 Se/F at 1.58–2.28 Å.
Volume 23.69 Å³/atom. Energy +11.4 meV/atom.

S24, with 60 atoms in the cell that was calculated:
P1; a 6.948, b 9.271, c 22.704, α 99.5, β 93.5, γ 101.4
Fe 0.127 0.175 0.382
Fe 0.174 0.307 0.637
Fe 0.336 0.382 0.487
Fe 0.457 0.506 0.382
Fe 0.507 0.640 0.637
Fe 0.671 0.717 0.487
Fe 0.790 0.839 0.383
Fe 0.841 0.974 0.637
Fe 0.001 0.049 0.487
Si 0.778 0.229 0.032
Si 0.615 0.589 0.244
Si 0.267 0.438 0.929
Si 0.055 0.661 0.708
Si 0.146 0.562 0.045
Si 0.932 0.929 0.241
Si 0.594 0.772 0.927
Si 0.388 0.993 0.708
Si 0.557 0.895 0.086
Si 0.285 0.263 0.244
Si 0.927 0.103 0.924
Si 0.722 0.327 0.708
Se 0.012 0.092 0.021
Se 0.818 0.598 0.406
Se 0.986 0.482 0.767
Se 0.618 0.349 0.252
Se 0.132 0.564 0.616
Se 0.132 0.378 0.317
Se 0.494 0.540 0.870
Se 0.633 0.524 0.549
Se 0.892 0.455 0.094
Se 0.983 0.294 0.465
Se 0.805 0.784 0.705
Se 0.059 0.595 0.950
Se 0.369 0.418 0.023
Se 0.144 0.928 0.406
Se 0.318 0.816 0.767
Se 0.940 0.686 0.241
Se 0.466 0.897 0.616
Se 0.472 0.712 0.317
Se 0.827 0.867 0.870
Se 0.968 0.857 0.550
Se 0.257 0.782 0.111
Se 0.317 0.627 0.465
Se 0.138 0.117 0.705
Se 0.702 0.748 0.021
Se 0.482 0.261 0.407
Se 0.652 0.149 0.767
Se 0.268 0.019 0.249
Se 0.799 0.231 0.616
Se 0.802 0.042 0.322
Se 0.161 0.207 0.869
Se 0.300 0.190 0.549
Se 0.494 0.114 0.066
Se 0.647 0.960 0.466
Se 0.472 0.451 0.705
Se 0.691 0.239 0.935
Se 0.782 0.018 0.166
F 0.194 0.284 0.181
F 0.429 0.867 0.931
F 0.499 0.588 0.181
Fe has 5 Se at 2.36–2.59 Å; Si has 4 Se/F at 1.58–2.30 Å.
Volume 23.45 Å³/atom. Energy +11.6 meV/atom.

S25, with 20 atoms in the cell that was calculated:
P1; a 3.464, b 11.779, c 12.515, α 69.0, β 82.1, γ 90.0
Fe 0.391 0.197 0.126
Fe 0.300 0.787 0.308
Fe 0.822 0.010 0.265
Si 0.101 0.945 0.707
Si 0.984 0.467 0.939
Si 0.110 0.201 0.690
Si 0.780 0.555 0.347
Se 0.030 0.026 0.848
Se 0.824 0.208 0.259
Se 0.271 0.423 0.365
Se 0.442 0.527 0.024
Se 0.862 0.722 0.183
Se 0.971 0.267 0.966
Se 0.615 0.331 0.679
Se 0.252 0.932 0.403
Se 0.597 0.816 0.715
Se 0.387 0.991 0.133
Se 0.721 0.661 0.466
Se 0.181 0.120 0.549
F 0.052 0.538 0.804
Fe has 5 or 6 Se at 2.31–2.63 Å; Si has 4 Se/F at 1.58–2.28 Å.
Volume 23.57 Å³/atom. Energy +11.6 meV/atom.

S26, with 20 atoms in the cell that was calculated:
P1; a 3.512, b 5.994, c 22.066, α 94.6, β 91.0, γ 90.0
Fe 0.213 0.137 0.380
Fe 0.244 0.836 0.644
Fe 0.726 0.146 0.489
Si 0.174 0.702 0.033
Si 0.697 0.048 0.240
Si 0.165 0.174 0.938
Si 0.750 0.400 0.710
Se 0.175 0.084 0.035
Se 0.716 0.871 0.405
Se 0.256 0.541 0.768
Se 0.197 0.806 0.243
Se 0.740 0.534 0.617
Se 0.706 0.323 0.315
Se 0.659 0.041 0.879
Se 0.233 0.001 0.551
Se 0.681 0.599 0.091
Se 0.223 0.411 0.465
Se 0.752 0.025 0.711
Se 0.164 0.554 0.936
F 0.690 0.164 0.178
Fe has 5 Se at 2.34–2.57 Å; Si has 4 Se/F at 1.58–2.30 Å.
Volume 23.15 Å³/atom. Energy +11.7 meV/atom.

S27, with 20 atoms in the cell that was calculated:
Pm; a 12.031, b 3.509, c 12.048, α 90.0, β 110.1, γ 90.0
Fe 1b 0.776 0.500 0.709
Fe 1b 0.305 0.500 0.807
Fe 1a 0.980 0.000 0.736
Si 1a 0.086 0.000 0.225
Si 1a 0.501 0.000 0.628
Si 1a 0.867 0.000 0.278
Si 1a 0.461 0.000 0.040
Se 1a 0.894 0.000 0.100
Se 1a 0.800 0.000 0.577
Se 1b 0.501 0.500 0.505
Se 1a 0.268 0.000 0.948
Se 1a 0.670 0.000 0.789
Se 1b 0.757 0.500 0.304
Se 1b 0.086 0.500 0.678
Se 1b 0.196 0.500 0.198
Se 1b 0.962 0.500 0.867
Se 1b 0.547 0.500 0.976
Se 1a 0.058 0.000 0.402
Se 1a 0.330 0.000 0.665
F 1a 0.499 0.000 0.179
Fe has 5 or 6 Se at 2.34–2.92 Å; Si has 4 Se/F at 1.58–2.30 Å.
Volume 23.88 Å³/atom. Energy +11.7 meV/atom.

S28, with 40 atoms in the cell that was calculated:
P1; a 3.563, b 12.766, c 21.779, α 97.9, β 90.9, γ 97.7
Fe 0.184 0.408 0.702
Fe 0.916 0.850 0.829
Fe 0.945 0.925 0.633
Fe 0.023 0.983 0.213
Fe 0.334 0.570 0.346
Fe 0.176 0.319 0.076
Si 0.585 0.201 0.719
Si 0.413 0.822 0.960
Si 0.784 0.618 0.689
Si 0.459 0.963 0.514
Si 0.429 0.788 0.252
Si 0.715 0.411 0.432
Si 0.615 0.180 0.166
Si 0.736 0.456 0.994
Se 0.497 0.002 0.953
Se 0.744 0.522 0.767
Se 0.119 0.260 0.784
Se 0.388 0.821 0.562
Se 0.622 0.291 0.637
Se 0.175 0.321 0.467
Se 0.881 0.795 0.717
Se 0.489 0.999 0.844
Se 0.250 0.561 0.624
Se 0.015 0.074 0.545
Se 0.359 0.728 0.865
Se 0.497 0.022 0.704
Se 0.646 0.580 0.477
Se 0.594 0.121 0.258
Se 0.974 0.870 0.310
Se 0.650 0.280 0.988
Se 0.454 0.852 0.161
Se 0.901 0.785 0.020
Se 0.701 0.356 0.163
Se 0.887 0.689 0.404
Se 0.073 0.103 0.105
Se 0.277 0.530 0.053
Se 0.760 0.420 0.330
Se 0.335 0.611 0.241
F 0.750 0.496 0.929
F 0.447 0.939 0.440
Fe has 5 or 6 Se at 2.41–2.99 Å (uncounted ones from 3.04); Si has 4 Se/F at 1.58–2.35 Å; Se–Se contacts of 2.36 Å.
Volume 24.29 Å³/atom. Energy +12.2 meV/atom.

S29, with 60 atoms in the cell that was calculated:
P1; a 3.511, b 18.125, c 23.049, α 102.1, β 91.2, γ 90.4
Fe 0.133 0.086 0.380
Fe 0.837 0.174 0.637
Fe 0.255 0.171 0.489
Fe 0.893 0.772 0.383
Fe 0.878 0.840 0.636
Fe 0.392 0.812 0.487
Fe 0.860 0.450 0.386
Fe 0.861 0.508 0.639
Fe 0.361 0.487 0.490
Si 0.939 0.868 0.037
Si 0.602 0.077 0.240
Si 0.932 0.249 0.922
Si 0.372 0.038 0.709
Si 0.876 0.534 0.037
Si 0.382 0.739 0.239
Si 0.921 0.915 0.924
Si 0.383 0.706 0.710
Si 0.947 0.202 0.036
Si 0.360 0.414 0.241
Si 0.867 0.582 0.923
Si 0.357 0.372 0.709
Se 0.934 0.985 0.018
Se 0.397 0.868 0.403
Se 0.882 0.091 0.767
Se 0.342 0.068 0.618
Se 0.622 0.016 0.316
Se 0.425 0.271 0.865
Se 0.896 0.887 0.546
Se 0.446 0.845 0.095
Se 0.142 0.042 0.467
Se 0.385 0.912 0.703
Se 0.925 0.131 0.942
Se 0.090 0.042 0.178
Se 0.879 0.652 0.017
Se 0.362 0.547 0.408
Se 0.893 0.760 0.767
Se 0.373 0.734 0.618
Se 0.386 0.691 0.321
Se 0.414 0.938 0.866
Se 0.869 0.559 0.551
Se 0.383 0.511 0.094
Se 0.889 0.717 0.468
Se 0.375 0.580 0.706
Se 0.928 0.798 0.943
Se 0.873 0.697 0.178
Se 0.958 0.319 0.016
Se 0.235 0.214 0.402
Se 0.867 0.425 0.768
Se 0.350 0.403 0.619
Se 0.356 0.367 0.324
Se 0.360 0.605 0.866
Se 0.772 0.229 0.553
Se 0.455 0.179 0.094
Se 0.858 0.392 0.470
Se 0.348 0.245 0.705
Se 0.859 0.464 0.943
Se 0.852 0.371 0.180
F 0.389 0.828 0.255
F 0.371 0.503 0.256
F 0.606 0.166 0.264
Fe has 4 or 5 Se at 2.30–2.60 Å; Si has 4 Se/F at 1.58–2.30 Å.
Volume 23.90 Å³/atom. Energy +12.2 meV/atom.

S30, with 40 atoms in the cell that was calculated:
P1; a 3.488, b 12.132, c 22.917, α 102.0, β 94.4, γ 90.0
Fe 0.925 0.778 0.373
Fe 0.497 0.805 0.515
Fe 0.049 0.871 0.620
Fe 0.920 0.282 0.358
Fe 0.472 0.331 0.463
Fe 0.378 0.346 0.275
Si 0.041 0.355 0.600
Si 0.723 0.197 0.963
Si 0.119 0.398 0.756
Si 0.783 0.624 0.080
Si 0.379 0.847 0.280
Si 0.726 0.696 0.966
Si 0.618 0.916 0.757
Si 0.780 0.123 0.077
Se 0.731 0.021 0.982
Se 0.537 0.231 0.593
Se 0.851 0.890 0.224
Se 0.428 0.936 0.378
Se 0.082 0.497 0.682
Se 0.311 0.587 0.138
Se 0.967 0.688 0.456
Se 0.194 0.234 0.905
Se 0.004 0.455 0.526
Se 0.388 0.671 0.300
Se 0.774 0.800 0.061
Se 0.651 0.444 0.820
Se 0.735 0.520 0.985
Se 0.539 0.725 0.600
Se 0.851 0.398 0.221
Se 0.117 0.796 0.757
Se 0.431 0.432 0.381
Se 0.579 0.004 0.680
Se 0.309 0.086 0.134
Se 0.959 0.190 0.438
Se 0.197 0.731 0.908
Se 0.006 0.949 0.531
Se 0.391 0.169 0.301
Se 0.772 0.299 0.058
F 0.104 0.268 0.728
F 0.648 0.008 0.818
Fe has 4 or 5 Se at 2.30–2.57 Å; Si has 4 Se/F at 1.58–2.29 Å.
Volume 23.64 Å³/atom. Energy +12.3 meV/atom.

S31, with 20 atoms in the cell that was calculated:
P1; a 3.484, b 5.998, c 22.226, α 93.2, β 90.0, γ 90.0
Fe 0.193 0.083 0.381
Fe 0.193 0.177 0.630
Fe 0.693 0.079 0.486
Si 0.191 0.680 0.035
Si 0.693 0.010 0.241
Si 0.191 0.160 0.939
Si 0.693 0.408 0.724
Se 0.191 0.061 0.036
Se 0.693 0.813 0.404
Se 0.193 0.550 0.780
Se 0.193 0.767 0.243
Se 0.693 0.491 0.625
Se 0.693 0.276 0.317
Se 0.691 0.033 0.880
Se 0.193 0.912 0.546
Se 0.691 0.574 0.093
Se 0.193 0.347 0.466
Se 0.693 0.034 0.704
Se 0.192 0.541 0.939
F 0.693 0.135 0.180
Fe has 5 Se at 2.36–2.57 Å; Si has 4 Se/F at 1.58–2.29 Å.
Volume 23.19 Å³/atom. Energy +12.5 meV/atom.

S32, with 20 atoms in the cell that was calculated:
P1; a 3.485, b 6.077, c 22.462, α 83.4, β 90.0, γ 90.0
Fe 0.839 0.263 0.598
Fe 0.841 0.194 0.368
Fe 0.340 0.006 0.524
Si 0.839 0.495 0.957
Si 0.338 0.081 0.752
Si 0.839 0.212 0.072
Si 0.341 0.429 0.272
Se 0.838 0.120 0.977
Se 0.840 0.873 0.595
Se 0.841 0.575 0.215
Se 0.838 0.840 0.756
Se 0.340 0.504 0.370
Se 0.338 0.354 0.675
Se 0.339 0.071 0.130
Se 0.840 0.922 0.453
Se 0.339 0.637 0.900
Se 0.339 0.396 0.526
Se 0.341 0.056 0.297
Se 0.839 0.586 0.053
F 0.338 0.207 0.810
Fe has 5 Se at 2.38–2.57 Å; Si has 4 Se/F at 1.58–2.29 Å.
Volume 23.63 Å³/atom. Energy +12.5 meV/atom.

The lowest state's formation energy from the elements is -0.574 eV per atom. It lies at +87.1 meV/atom against the lowest mixture of the competing phases that were tried. At 0 K in this potential, Fe3Si4Se12F is unstable against decomposition into FeSe2, SiF4, SiSe2 and Fe2SiSe4. In this potential, at 100 K Fe3Si4Se12F is unstable, and would split into Fe2SiSe4, FeSe2, SiF4 and SiSe2; at 200, 300, 450, 600, 750 and 900 K it is unstable, and would split into Fe2SiSe4, FeSe2, SiSe2 and SiF4 gas.
